# Fermi surface and conduction: BaTi4Ge8, polymorph S1

The bands are VASP's, in r²SCAN, with a Hubbard U where the polymorph has one.

BaTi4Ge8 is treated as an alloy, with no charges.

## Fermi surface and conduction of BaTi4Ge8 (S1)

The values are those of state S1, which stands for the polymorph.

The cell, in Å, is the one relaxed in r²SCAN+rVV10, with 26 atoms. Tensors are in its Cartesian frame.

```
    0.0000    -3.6734     0.0000
    7.2434     0.0000     0.0000
    0.0000     1.8367    18.0407
```

The density was found in r²SCAN without spin polarisation or U, in VASP, with plane waves to 500 eV on a 9×5×9 mesh. The levels were then calculated on an 18×10×18 mesh, at 546 distinct points, and BoltzTraP2's Fourier series carried them to a 135×75×27 one. All that took 11858 s on 16 CPUs (AMD EPYC). These are the levels of the 8 bands that come nearest to the Fermi level, in eV from VASP's value of it, at the 120 points where one is nearest.

| k | Band 165 | Band 166 | Band 167 | Band 168 | Band 169 | Band 170 | Band 171 | Band 172 |
| --- | --- | --- | --- | --- | --- | --- | --- | --- |
| (0.056, 0.1, 0.278) | −0.432 | −0.282 | −0.139 | 0.000 | 0.153 | 0.189 | 0.324 | 0.465 |
| (0.056, 0.3, 0.333) | −0.542 | −0.257 | −0.145 | −0.082 | 0.000 | 0.217 | 0.299 | 0.479 |
| (0.056, 0.3, 0.389) | −0.544 | −0.258 | −0.146 | −0.082 | 0.000 | 0.216 | 0.298 | 0.484 |
| (−0.111, 0.1, 0.056) | −0.590 | −0.424 | −0.116 | −0.068 | −0.001 | 0.054 | 0.260 | 0.474 |
| (−0.111, 0.2, 0.056) | −0.480 | −0.364 | −0.248 | −0.135 | −0.001 | 0.076 | 0.113 | 0.544 |
| (0.222, 0.2, 0.111) | −0.890 | −0.711 | −0.625 | −0.490 | −0.393 | −0.136 | −0.001 | 0.511 |
| (0.056, 0.1, 0.222) | −0.434 | −0.280 | −0.138 | −0.001 | 0.156 | 0.189 | 0.321 | 0.465 |
| (0.056, 0.3, 0.278) | −0.541 | −0.255 | −0.145 | −0.083 | −0.001 | 0.218 | 0.301 | 0.474 |
| (0.056, 0.3, 0.444) | −0.547 | −0.259 | −0.146 | −0.082 | 0.001 | 0.215 | 0.297 | 0.487 |
| (0.111, 0, 0) | −0.600 | −0.430 | −0.080 | −0.006 | 0.002 | 0.052 | 0.358 | 0.399 |
| (0.111, 0.2, 0) | −0.480 | −0.364 | −0.246 | −0.135 | −0.002 | 0.077 | 0.113 | 0.544 |
| (0.5, 0.2, 0.167) | −1.312 | −1.168 | −1.143 | −1.028 | −0.750 | −0.383 | −0.236 | 0.002 |
| (0.389, 0.3, 0.167) | −1.367 | −1.207 | −0.983 | −0.940 | −0.810 | −0.340 | −0.220 | 0.002 |
| (0.056, 0.3, 0.222) | −0.542 | −0.253 | −0.144 | −0.083 | −0.002 | 0.220 | 0.304 | 0.468 |
| (0, 0.2, 0.278) | −0.614 | −0.217 | −0.182 | −0.002 | 0.121 | 0.255 | 0.351 | 0.490 |
| (0.056, 0.1, 0.333) | −0.430 | −0.284 | −0.139 | 0.002 | 0.149 | 0.190 | 0.328 | 0.464 |
| (0, 0.2, 0.333) | −0.608 | −0.218 | −0.188 | 0.002 | 0.121 | 0.255 | 0.355 | 0.484 |
| (0.111, 0.3, 0.444) | −0.335 | −0.312 | −0.253 | −0.175 | −0.036 | 0.002 | 0.101 | 0.477 |
| (0.111, 0.1, 0) | −0.590 | −0.425 | −0.121 | −0.065 | 0.003 | 0.055 | 0.260 | 0.474 |
| (0.056, 0.1, 0.111) | −0.438 | −0.276 | −0.136 | −0.003 | 0.161 | 0.187 | 0.316 | 0.466 |
| (0.056, 0.1, 0.167) | −0.436 | −0.277 | −0.137 | −0.003 | 0.159 | 0.188 | 0.318 | 0.466 |
| (0.056, 0.3, 0.167) | −0.544 | −0.250 | −0.144 | −0.083 | −0.003 | 0.222 | 0.307 | 0.462 |
| (0.056, 0.1, 0.389) | −0.429 | −0.285 | −0.140 | 0.003 | 0.146 | 0.190 | 0.331 | 0.464 |
| (0.056, 0.1, 0) | −0.440 | −0.273 | −0.135 | −0.004 | 0.162 | 0.187 | 0.315 | 0.467 |
| (0.056, 0.1, 0.056) | −0.439 | −0.274 | −0.135 | −0.004 | 0.162 | 0.187 | 0.315 | 0.467 |
| (0.056, 0.3, 0.111) | −0.548 | −0.248 | −0.143 | −0.083 | −0.004 | 0.223 | 0.310 | 0.458 |
| (0.222, 0.2, 0.167) | −0.892 | −0.717 | −0.630 | −0.482 | −0.383 | −0.146 | 0.004 | 0.509 |
| (0, 0.2, 0.389) | −0.603 | −0.220 | −0.193 | 0.004 | 0.121 | 0.255 | 0.360 | 0.479 |
| (0.111, 0.3, 0.389) | −0.336 | −0.312 | −0.256 | −0.175 | −0.036 | 0.004 | 0.102 | 0.477 |
| (0.056, 0.1, 0.444) | −0.428 | −0.286 | −0.140 | 0.004 | 0.144 | 0.190 | 0.333 | 0.464 |
| (0.056, 0.3, 0) | −0.553 | −0.245 | −0.142 | −0.083 | −0.005 | 0.225 | 0.313 | 0.453 |
| (0.111, 0.2, 0.056) | −0.482 | −0.364 | −0.238 | −0.135 | −0.005 | 0.077 | 0.113 | 0.545 |
| (0.056, 0.3, 0.056) | −0.551 | −0.246 | −0.143 | −0.083 | −0.005 | 0.224 | 0.312 | 0.455 |
| (−0.111, 0, 0.056) | −0.600 | −0.430 | −0.068 | −0.008 | −0.006 | 0.049 | 0.358 | 0.399 |
| (0.5, 0.2, 0.111) | −1.311 | −1.168 | −1.144 | −1.026 | −0.749 | −0.398 | −0.217 | −0.006 |
| (0, 0.2, 0.222) | −0.619 | −0.215 | −0.175 | −0.006 | 0.121 | 0.256 | 0.347 | 0.491 |
| (0.5, 0.2, 0.222) | −1.312 | −1.168 | −1.142 | −1.030 | −0.751 | −0.372 | −0.249 | 0.006 |
| (0, 0.2, 0.444) | −0.600 | −0.221 | −0.196 | 0.006 | 0.121 | 0.255 | 0.363 | 0.475 |
| (0, 0.2, 0.5) | −0.599 | −0.222 | −0.197 | 0.006 | 0.121 | 0.255 | 0.364 | 0.473 |
| (0.111, 0, 0.056) | −0.600 | −0.430 | −0.104 | −0.007 | 0.019 | 0.061 | 0.358 | 0.399 |
| (0.222, 0.2, 0.056) | −0.887 | −0.703 | −0.622 | −0.495 | −0.406 | −0.126 | −0.007 | 0.512 |
| (−0.167, 0.2, 0.056) | −0.626 | −0.549 | −0.373 | −0.334 | −0.233 | −0.007 | 0.033 | 0.487 |
| (0.111, 0, 0.111) | −0.601 | −0.431 | −0.129 | −0.007 | 0.028 | 0.081 | 0.358 | 0.399 |
| (0.111, 0, 0.167) | −0.602 | −0.432 | −0.152 | −0.007 | 0.031 | 0.105 | 0.359 | 0.399 |
| (0.222, 0.2, 0.222) | −0.894 | −0.723 | −0.635 | −0.473 | −0.375 | −0.154 | 0.007 | 0.508 |
| (0.056, 0.4, 0.278) | −0.483 | −0.300 | −0.174 | −0.106 | 0.007 | 0.132 | 0.339 | 0.429 |
| (0.056, 0.4, 0.333) | −0.480 | −0.298 | −0.182 | −0.108 | 0.007 | 0.130 | 0.341 | 0.441 |
| (0.056, 0.4, 0.389) | −0.477 | −0.297 | −0.187 | −0.110 | 0.007 | 0.128 | 0.342 | 0.453 |
| (0.056, 0.4, 0.444) | −0.476 | −0.296 | −0.191 | −0.111 | 0.007 | 0.127 | 0.343 | 0.461 |
| (0.167, 0.2, 0) | −0.628 | −0.549 | −0.385 | −0.319 | −0.232 | −0.008 | 0.034 | 0.487 |
| (0.056, 0.4, 0.167) | −0.493 | −0.304 | −0.158 | −0.102 | 0.008 | 0.137 | 0.335 | 0.408 |
| (0.111, 0, 0.222) | −0.603 | −0.433 | −0.172 | −0.008 | 0.033 | 0.129 | 0.359 | 0.399 |
| (0.056, 0.4, 0.222) | −0.488 | −0.302 | −0.166 | −0.104 | 0.008 | 0.135 | 0.337 | 0.418 |
| (0.111, 0, 0.278) | −0.604 | −0.435 | −0.189 | −0.008 | 0.033 | 0.150 | 0.360 | 0.399 |
| (0.056, 0.2, 0.444) | −0.478 | −0.243 | −0.084 | −0.008 | 0.037 | 0.175 | 0.293 | 0.484 |
| (0.056, 0, 0) | −0.451 | −0.389 | −0.191 | −0.009 | 0.287 | 0.329 | 0.356 | 0.366 |
| (0.056, 0.4, 0) | −0.504 | −0.307 | −0.143 | −0.098 | 0.009 | 0.142 | 0.331 | 0.392 |
| (0.167, 0.2, 0.056) | −0.632 | −0.549 | −0.399 | −0.302 | −0.229 | −0.009 | 0.035 | 0.486 |
| (0.056, 0.4, 0.056) | −0.502 | −0.306 | −0.146 | −0.099 | 0.009 | 0.141 | 0.332 | 0.395 |
| (0.167, 0.2, 0.111) | −0.636 | −0.550 | −0.411 | −0.285 | −0.225 | −0.009 | 0.037 | 0.484 |
| (0.056, 0.4, 0.111) | −0.498 | −0.305 | −0.151 | −0.100 | 0.009 | 0.140 | 0.333 | 0.400 |
| (0.111, 0, 0.333) | −0.604 | −0.436 | −0.201 | −0.009 | 0.033 | 0.166 | 0.360 | 0.399 |
| (0.167, 0.2, 0.333) | −0.653 | −0.552 | −0.442 | −0.249 | −0.199 | −0.009 | 0.041 | 0.473 |
| (0.111, 0.3, 0.333) | −0.340 | −0.313 | −0.263 | −0.173 | −0.038 | 0.009 | 0.105 | 0.477 |
| (0.111, 0, 0.389) | −0.605 | −0.436 | −0.209 | −0.009 | 0.034 | 0.177 | 0.360 | 0.399 |
| (0.167, 0.2, 0.389) | −0.654 | −0.552 | −0.445 | −0.247 | −0.196 | −0.009 | 0.041 | 0.472 |
| (0.111, 0, 0.444) | −0.605 | −0.436 | −0.211 | −0.009 | 0.034 | 0.180 | 0.360 | 0.399 |
| (0.111, 0.2, 0.111) | −0.484 | −0.364 | −0.227 | −0.134 | −0.010 | 0.078 | 0.114 | 0.547 |
| (−0.389, 0.1, 0.167) | −1.212 | −1.121 | −0.984 | −0.904 | −0.716 | −0.605 | 0.010 | 0.341 |
| (0, 0.2, 0.167) | −0.624 | −0.214 | −0.167 | −0.010 | 0.121 | 0.256 | 0.343 | 0.492 |
| (0.167, 0.2, 0.167) | −0.641 | −0.550 | −0.422 | −0.271 | −0.219 | −0.010 | 0.038 | 0.481 |
| (0.444, 0.2, 0.167) | −1.288 | −1.141 | −1.132 | −0.994 | −0.834 | −0.336 | −0.138 | 0.010 |
| (0.167, 0.2, 0.222) | −0.646 | −0.551 | −0.431 | −0.260 | −0.212 | −0.010 | 0.039 | 0.478 |
| (0.444, 0.2, 0.222) | −1.290 | −1.142 | −1.132 | −0.991 | −0.848 | −0.319 | −0.142 | 0.010 |
| (0.167, 0.2, 0.278) | −0.650 | −0.551 | −0.438 | −0.253 | −0.205 | −0.010 | 0.040 | 0.476 |
| (0.222, 0.2, 0.278) | −0.895 | −0.727 | −0.639 | −0.465 | −0.370 | −0.160 | 0.010 | 0.507 |
| (0.278, 0.5, 0.333) | −1.080 | −0.900 | −0.811 | −0.683 | −0.530 | −0.220 | −0.112 | 0.010 |
| (0.056, 0.2, 0.389) | −0.480 | −0.241 | −0.085 | −0.010 | 0.036 | 0.179 | 0.293 | 0.483 |
| (0.444, 0.2, 0.278) | −1.291 | −1.143 | −1.132 | −0.990 | −0.852 | −0.312 | −0.144 | 0.011 |
| (0.111, 0.1, 0.056) | −0.591 | −0.426 | −0.133 | −0.061 | 0.012 | 0.056 | 0.261 | 0.474 |
| (0.222, 0.2, 0.333) | −0.895 | −0.729 | −0.643 | −0.459 | −0.367 | −0.163 | 0.012 | 0.506 |
| (0.278, 0.2, 0.333) | −1.011 | −0.911 | −0.845 | −0.634 | −0.512 | −0.395 | −0.012 | 0.433 |
| (0.222, 0.2, 0.389) | −0.895 | −0.730 | −0.644 | −0.457 | −0.367 | −0.164 | 0.012 | 0.506 |
| (0.5, 0.2, 0.056) | −1.311 | −1.169 | −1.145 | −1.024 | −0.748 | −0.408 | −0.202 | −0.013 |
| (−0.389, 0.1, 0.111) | −1.213 | −1.122 | −0.987 | −0.904 | −0.730 | −0.592 | 0.013 | 0.337 |
| (0, 0.2, 0.111) | −0.628 | −0.213 | −0.161 | −0.013 | 0.121 | 0.257 | 0.340 | 0.492 |
| (0.444, 0.2, 0.111) | −1.286 | −1.141 | −1.132 | −0.999 | −0.813 | −0.359 | −0.138 | 0.013 |
| (0.278, 0.2, 0.278) | −1.012 | −0.916 | −0.835 | −0.635 | −0.514 | −0.394 | −0.013 | 0.436 |
| (0.333, 0.4, 0.333) | −1.344 | −1.073 | −0.977 | −0.822 | −0.697 | −0.366 | −0.128 | 0.013 |
| (0.222, 0.2, 0) | −0.885 | −0.695 | −0.622 | −0.497 | −0.418 | −0.116 | −0.014 | 0.514 |
| (0.056, 0, 0.056) | −0.451 | −0.389 | −0.191 | −0.014 | 0.292 | 0.326 | 0.356 | 0.366 |
| (0.111, 0.3, 0.278) | −0.347 | −0.315 | −0.272 | −0.171 | −0.041 | 0.015 | 0.110 | 0.476 |
| (0.056, 0.2, 0.333) | −0.482 | −0.238 | −0.087 | −0.015 | 0.035 | 0.185 | 0.292 | 0.482 |
| (0.5, 0.2, 0) | −1.311 | −1.169 | −1.145 | −1.024 | −0.747 | −0.412 | −0.196 | −0.016 |
| (0, 0.2, 0.056) | −0.631 | −0.212 | −0.157 | −0.016 | 0.121 | 0.257 | 0.339 | 0.492 |
| (−0.167, 0.4, 0.056) | −0.605 | −0.391 | −0.387 | −0.316 | −0.266 | −0.016 | 0.215 | 0.250 |
| (0.278, 0.2, 0.222) | −1.014 | −0.923 | −0.818 | −0.639 | −0.519 | −0.390 | −0.016 | 0.441 |
| (0.333, 0.2, 0.333) | −1.136 | −1.038 | −0.987 | −0.819 | −0.704 | −0.418 | −0.016 | 0.262 |
| (0, 0.2, 0) | −0.632 | −0.212 | −0.156 | −0.017 | 0.121 | 0.257 | 0.338 | 0.492 |
| (0.389, 0.2, 0.278) | −1.231 | −1.101 | −1.056 | −0.936 | −0.863 | −0.353 | −0.017 | 0.091 |
| (−0.389, 0.1, 0.056) | −1.216 | −1.123 | −0.995 | −0.903 | −0.748 | −0.572 | 0.018 | 0.331 |
| (0.111, 0.2, 0.167) | −0.486 | −0.365 | −0.213 | −0.133 | −0.018 | 0.079 | 0.115 | 0.549 |
| (0.333, 0.2, 0.278) | −1.136 | −1.038 | −0.983 | −0.818 | −0.703 | −0.421 | −0.018 | 0.265 |
| (0.333, 0.4, 0.278) | −1.340 | −1.072 | −0.974 | −0.822 | −0.695 | −0.368 | −0.133 | 0.018 |
| (0.167, 0.4, 0) | −0.604 | −0.390 | −0.384 | −0.315 | −0.264 | −0.019 | 0.213 | 0.250 |
| (−0.222, 0.2, 0.056) | −0.883 | −0.689 | −0.623 | −0.497 | −0.428 | −0.108 | −0.019 | 0.515 |
| (0.278, 0.2, 0.167) | −1.016 | −0.928 | −0.797 | −0.643 | −0.527 | −0.385 | −0.020 | 0.448 |
| (0.5, 0.1, 0.222) | −1.301 | −1.254 | −1.086 | −0.927 | −0.623 | −0.269 | −0.115 | −0.020 |
| (0.444, 0.2, 0.056) | −1.283 | −1.142 | −1.130 | −1.003 | −0.787 | −0.385 | −0.147 | 0.021 |
| (−0.222, 0.2, 0.111) | −0.882 | −0.687 | −0.624 | −0.496 | −0.432 | −0.105 | −0.021 | 0.515 |
| (0.111, 0.3, 0.222) | −0.357 | −0.318 | −0.281 | −0.168 | −0.043 | 0.021 | 0.116 | 0.475 |
| (0.056, 0.2, 0.278) | −0.486 | −0.233 | −0.090 | −0.021 | 0.034 | 0.194 | 0.291 | 0.481 |
| (0.056, 0, 0.111) | −0.451 | −0.388 | −0.191 | −0.022 | 0.301 | 0.321 | 0.356 | 0.366 |
| (0.5, 0.1, 0.167) | −1.301 | −1.255 | −1.084 | −0.929 | −0.623 | −0.270 | −0.112 | −0.022 |
| (0.333, 0.2, 0.222) | −1.134 | −1.038 | −0.971 | −0.815 | −0.701 | −0.431 | −0.022 | 0.273 |
| (0.389, 0.3, 0.222) | −1.366 | −1.212 | −0.993 | −0.942 | −0.818 | −0.325 | −0.198 | −0.022 |
| (−0.167, 0.1, 0.056) | −0.688 | −0.518 | −0.377 | −0.345 | −0.282 | −0.023 | 0.213 | 0.484 |
| (0.167, 0.4, 0.056) | −0.601 | −0.389 | −0.379 | −0.313 | −0.260 | −0.023 | 0.210 | 0.249 |
| (0.278, 0.5, 0.278) | −1.077 | −0.897 | −0.809 | −0.684 | −0.525 | −0.231 | −0.116 | 0.023 |
| (0.167, 0.1, 0) | −0.689 | −0.520 | −0.394 | −0.329 | −0.278 | −0.024 | 0.213 | 0.485 |

For the density VASP printed:

```
       N       E                     dE             d eps       ncg     rms          rms(c)
DAV:   1    -0.411689748977E+03   -0.41169E+03   -0.82119E+00 41336   0.216E+01    0.674E+00
DAV:   2    -0.413925942463E+03   -0.22362E+01   -0.15155E+01 45400   0.405E+01    0.101E+01
DAV:   3    -0.410928199977E+03    0.29977E+01   -0.51605E+00 48104   0.158E+01    0.381E+00
DAV:   4    -0.410836245347E+03    0.91955E-01   -0.11341E+00 50616   0.847E+00    0.254E+00
DAV:   5    -0.410796181528E+03    0.40064E-01   -0.43260E-01 56392   0.376E+00    0.167E+00
DAV:   6    -0.410792735194E+03    0.34463E-02   -0.10924E-01 55352   0.237E+00    0.126E+00
DAV:   7    -0.410802230079E+03   -0.94949E-02   -0.90008E-02 51560   0.250E+00    0.116E+00
DAV:   8    -0.410797422956E+03    0.48071E-02   -0.60139E-02 45536   0.273E+00    0.839E-01
DAV:   9    -0.410789741421E+03    0.76815E-02   -0.43023E-02 47456   0.143E+00    0.271E-01
DAV:  10    -0.410790538002E+03   -0.79658E-03   -0.17840E-02 50008   0.932E-01    0.120E-01
DAV:  11    -0.410790801544E+03   -0.26354E-03   -0.47385E-03 46576   0.592E-01    0.957E-02
DAV:  12    -0.410790847929E+03   -0.46385E-04   -0.14137E-03 39360   0.274E-01    0.679E-02
DAV:  13    -0.410790881911E+03   -0.33982E-04   -0.61642E-04 35184   0.204E-01    0.523E-02
DAV:  14    -0.410790880203E+03    0.17079E-05   -0.26267E-04 27080   0.151E-01    0.369E-02
DAV:  15    -0.410790864176E+03    0.16028E-04   -0.79182E-05 22920   0.136E-01    0.198E-02
DAV:  16    -0.410790863604E+03    0.57135E-06   -0.57752E-05 22824   0.865E-02    0.115E-02
DAV:  17    -0.410790866801E+03   -0.31968E-05   -0.38372E-05 22728   0.712E-02
   1 F= -.41079087E+03 E0= -.41076629E+03  d E =-.491490E-01
```

### The Fermi surface

Counting the electrons on the fine mesh at 300 K puts the Fermi level +7 meV from VASP's. The sheets are:

| Band | Share of the zone filled | States per eV and cell | Speed (10⁶ m/s) | Width (eV) |
| --- | --- | --- | --- | --- |
| 168 | 0.961 | 1.61 | 0.18 | 1.08 |
| 169 | 0.835 | 2.04 | 0.23 | 1.20 |
| 170 | 0.711 | 1.71 | 0.29 | 1.03 |
| 171 | 0.458 | 2.35 | 0.29 | 0.73 |
| 172 | 0.036 | 1.53 | 0.22 | 0.59 |

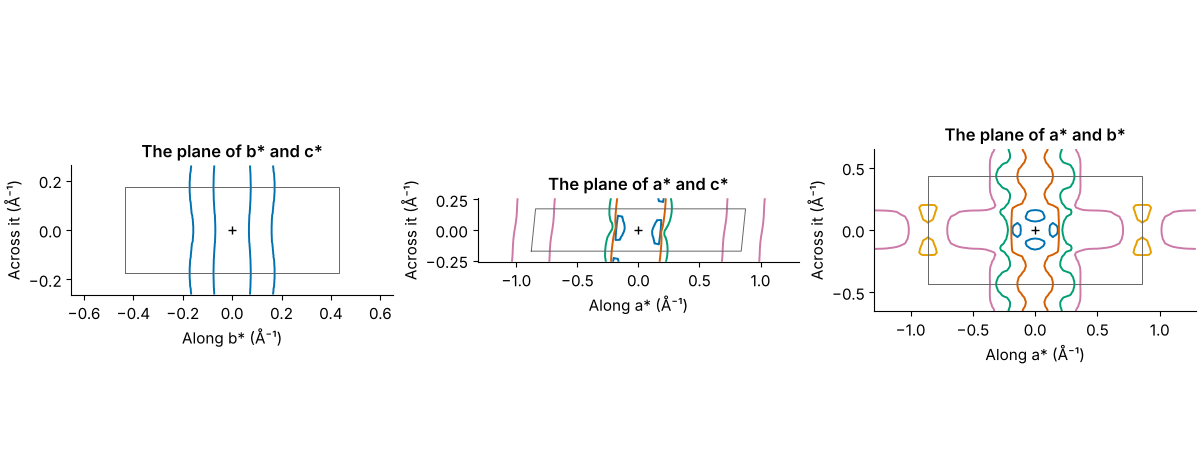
The Fermi surface of BaTi4Ge8 (S1), cut by three planes through Γ, which the cross marks. The grey outline is one cell of the reciprocal lattice, whose a*, b* and c* lie along the Cartesian directions (0.00, −0.99, 0.10), (1.00, 0.00, 0.00) and (0.00, 0.00, 1.00). Colours tell the bands apart.

### Conduction

With one time τ between collisions, σ/τ = e² ∑ vv (−∂f/∂E) over a unit volume. At 300 K, in 10¹⁹ S/(m s), it is:

```
    7.320     0.000     0.000
    0.000    11.174     0.000
    0.000     0.000     0.703
```

Each principal value gives a plasma energy ħ√(σ/τε₀). With one free path λ instead, σ/λ is the same sum with each term over its speed. In 10¹⁴ S/m² it is:

```
    2.719     0.000     0.000
    0.000     3.860     0.000
    0.000     0.000     0.317
```

5 bands cross the Fermi level, with 0.36 states per eV and atom and a root mean square speed of 0.25×10⁶ m/s. The unscreened plasma energies along the principal axes are 0.59, 1.9 and 2.3 eV. The product of the resistivity and the free path is 44×10⁻¹⁶ Ω m², the inverse of the mean σ/λ, which is for grains side by side.

| T (K) | Fermi level (meV) | States per eV and atom | σ/τ (S/(m s)) | σ/τ on the coarser mesh | S (μV/K) | S on the coarser mesh |
| --- | --- | --- | --- | --- | --- | --- |
| 300 | +7 | 0.358 | 6.40×10¹⁹ | 4.55×10¹⁹ | −9.6 | −6.9 |
| 600 | +8 | 0.361 | 6.77×10¹⁹ | 4.78×10¹⁹ | −3.7 | −3.8 |
| 900 | +12 | 0.364 | 6.89×10¹⁹ | 4.83×10¹⁹ | +6.5 | +6.2 |

### Limits

Two bands touch within 0.1 eV of the Fermi level. The Fourier series rounds that crossing, which tends to make the density of states too high and the speeds too low. A mesh twice as coarse, on the same density, changes the mean σ/τ by 29%, and a Fourier series smooths the places where bands cross. Spin–orbit coupling is left out. The time between collisions wasn't calculated, since that needs the coupling to phonons, so no resistivity is predicted. One time for all carriers often gives a metal's Seebeck coefficient the wrong sign.
